# Infrared spectrum and reflectivity: LiGaPdI4, polymorph S1

The nominal charges in LiGaPdI4 are Li +1, Ga +1, Pd +2 and I -1.

## The lines

A vibration absorbs infrared light if it moves charge. Its dipole p is the sum over the atoms of the Born charge times the mass-weighted eigenvector over the root of the mass. The modes are from r²SCAN+rVV10 and the Born charges from r²SCAN, both in our DFT code. A line's strength, averaged over directions, is 974.88 |p|² in km/mol of cells, with p in e/√amu. For the strongest, at 219 cm⁻¹ (E), that is 974.88 × 0.86654 = 844.8 km/mol, or 211.2 for each of the cell's 4 formula units.

| cm⁻¹ | µm | Symmetry | Strength (km/mol per formula unit) | Share of all (%) | Share along x, y, z (%) | Kinetic energy and motion |
| --- | --- | --- | --- | --- | --- | --- |
| 28.4 | 351.8 | A2 (∥ c) | 65.1 | 5.1 | 0 0 100 | Ga 37%, Pd 34%, I 29% |
| 35.8 | 279.1 | E (⊥ c) | 0.0230 | 0.0 | 50 50 0 | I 62%, Ga 20%, Pd 18% |
| 38.7 | 258.2 | A2 (∥ c) | 0.573 | 0.0 | 0 0 100 | I 81% |
| 45.2 | 221.4 | E (⊥ c) | 0.908 | 0.1 | 50 50 0 | I 85% |
| 48.3 | 206.9 | A2 (∥ c) | 28.3 | 2.2 | 0 0 100 | I 74%, Pd 16% |
| 52.8 | 189.4 | E (⊥ c) | 0.575 | 0.0 | 50 50 0 | I 88% |
| 55.8 | 179.4 | E (⊥ c) | 0.116 | 0.0 | 50 50 0 | I 87% |
| 58.1 | 172.0 | A2 (∥ c) | 0.963 | 0.1 | 0 0 100 | I 96% |
| 59.9 | 166.8 | E (⊥ c) | 0.425 | 0.0 | 50 50 0 | I 90% |
| 65.8 | 152.0 | E (⊥ c) | 5.38 | 0.4 | 50 50 0 | I 72%, Pd 20% |
| 67.1 | 149.1 | A2 (∥ c) | 0.0402 | 0.0 | 0 0 100 | I 76%, Ga 18% |
| 68.6 | 145.8 | E (⊥ c) | 19.6 | 1.5 | 50 50 0 | I 69%, Ga 19% |
| 76.5 | 130.8 | A2 (∥ c) | 6.02 | 0.5 | 0 0 100 | I 97% |
| 77.5 | 129.0 | E (⊥ c) | 2.11 | 0.2 | 50 50 0 | I 84% |
| 81.3 | 123.0 | E (⊥ c) | 5.98 | 0.5 | 50 50 0 | I 92% |
| 84.9 | 117.7 | E (⊥ c) | 5.90 | 0.5 | 50 50 0 | I 78% |
| 102.0 | 98.0 | E (⊥ c) | 0.853 | 0.1 | 50 50 0 | I 67%, Pd 17%, Ga 15%; stretches Pd–I |
| 114.5 | 87.3 | E (⊥ c) | 0.132 | 0.0 | 50 50 0 | I 81%, Pd 16% |
| 137.6 | 72.7 | E (⊥ c) | 14.0 | 1.1 | 50 50 0 | I 79%, Pd 18%; stretches Pd–I |
| 142.2 | 70.3 | A2 (∥ c) | 77.6 | 6.1 | 0 0 100 | Pd 55%, Ga 35% |
| 159.6 | 62.7 | A2 (∥ c) | 128 | 10.0 | 0 0 100 | Li 40%, Ga 31%, I 23%; stretches Ga–I |
| 161.0 | 62.1 | E (⊥ c) | 13.0 | 1.0 | 50 50 0 | Pd 47%, Ga 38% |
| 170.4 | 58.7 | E (⊥ c) | 35.1 | 2.7 | 50 50 0 | Pd 47%, I 32%; stretches Pd–I |
| 170.5 | 58.6 | A2 (∥ c) | 67.0 | 5.2 | 0 0 100 | Pd 58%, I 31%; stretches Pd–I |
| 174.2 | 57.4 | E (⊥ c) | 194 | 15.2 | 50 50 0 | Ga 37%, I 26%, Li 21%; stretches Ga–I and Pd–I |
| 180.7 | 55.4 | E (⊥ c) | 192 | 15.0 | 50 50 0 | Li 72% |
| 187.9 | 53.2 | A2 (∥ c) | 48.7 | 3.8 | 0 0 100 | Li 79% |
| 212.3 | 47.1 | E (⊥ c) | 5.37 | 0.4 | 50 50 0 | Li 43%, Ga 39% |
| 219.2 | 45.6 | E (⊥ c) | 211 | 16.5 | 50 50 0 | Li 74%, Ga 20% |
| 230.2 | 43.4 | A2 (∥ c) | 35.6 | 2.8 | 0 0 100 | Li 68%, Ga 24% |
| 253.6 | 39.4 | E (⊥ c) | 114 | 8.9 | 50 50 0 | Li 59%, Ga 33% |

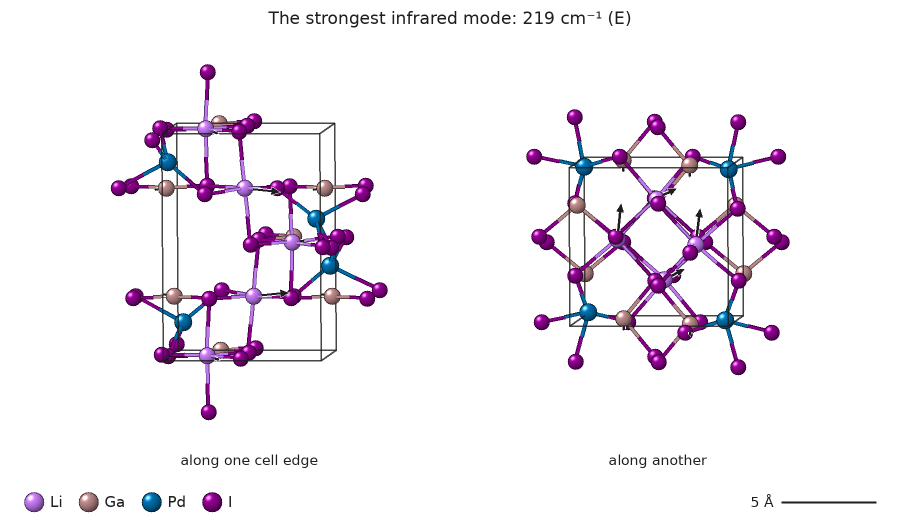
The strongest infrared mode of polymorph S1 of LiGaPdI4, at 219 cm⁻¹ (E). Its kinetic energy and motion: Li 74%, Ga 20%. One of its partners is drawn. The arrows give the atoms' displacements, much enlarged and seen along two edges of the cell. Those under 15% of the largest are left out.

## The spectrum

A line's oscillator tensor is S(αβ) = 4π(e²/4πε₀) p(α) p(β)/V, with e²/4πε₀ = 14.400 eV Å and V = 849.12 Å³, times 521.47² to put it in cm⁻². With ε∞, from the permittivity's run, in the last row:

| cm⁻¹ | S xx | yy | zz | yz | xz | xy |
| --- | --- | --- | --- | --- | --- | --- |
| 28.4 | 0 | 0 | 15489 | 0 | 0 | 0 |
| 35.8 | 3 | 3 | 0 | 0 | 0 | 0 |
| 38.7 | 0 | 0 | 136 | 0 | 0 | 0 |
| 45.2 | 108 | 108 | 0 | 0 | 0 | 0 |
| 48.3 | 0 | 0 | 6738 | 0 | 0 | 0 |
| 52.8 | 68 | 68 | 0 | 0 | 0 | 0 |
| 55.8 | 14 | 14 | 0 | 0 | 0 | 0 |
| 58.1 | 0 | 0 | 229 | 0 | 0 | 0 |
| 59.9 | 51 | 51 | 0 | 0 | 0 | 0 |
| 65.8 | 640 | 640 | 0 | 0 | 0 | 0 |
| 67.1 | 0 | 0 | 10 | 0 | 0 | 0 |
| 68.6 | 2330 | 2330 | 0 | 0 | 0 | 0 |
| 76.5 | 0 | 0 | 1431 | 0 | 0 | 0 |
| 77.5 | 251 | 251 | 0 | 0 | 0 | 0 |
| 81.3 | 711 | 711 | 0 | 0 | 0 | 0 |
| 84.9 | 702 | 702 | 0 | 0 | 0 | 0 |
| 102.0 | 101 | 101 | 0 | 0 | 0 | 0 |
| 114.5 | 16 | 16 | 0 | 0 | 0 | 0 |
| 137.6 | 1659 | 1659 | 0 | 0 | 0 | 0 |
| 142.2 | 0 | 0 | 18457 | 0 | 0 | 0 |
| 159.6 | 0 | 0 | 30354 | 0 | 0 | 0 |
| 161.0 | 1549 | 1549 | 0 | 0 | 0 | 0 |
| 170.4 | 4179 | 4179 | 0 | 0 | 0 | 0 |
| 170.5 | 0 | 0 | 15939 | 0 | 0 | 0 |
| 174.2 | 23089 | 23089 | 0 | 0 | 0 | 0 |
| 180.7 | 22822 | 22822 | 0 | 0 | 0 | 0 |
| 187.9 | 0 | 0 | 11585 | 0 | 0 | 0 |
| 212.3 | 639 | 639 | 0 | 0 | 0 | 0 |
| 219.2 | 25108 | 25108 | 0 | 0 | 0 | 0 |
| 230.2 | 0 | 0 | 8464 | 0 | 0 | 0 |
| 253.6 | 13609 | 13609 | 0 | 0 | 0 | 0 |
| ε∞ | 5.778 | 5.778 | 7.277 | 0.000 | 0.000 | 0.000 |

Each line is a damped oscillator, which adds S/(ω₀² − ω² − iγω) to ε∞. A harmonic calculation gives no γ, so for drawing and tabulating the curves it is set to 3 cm⁻¹ plus 2% of ω₀, which is a setting and not a result. The peaks' heights rest on that, and their areas don't. With the complex index N = √ε, the reflectivity at normal incidence is |(N − 1)/(N + 1)|² and the absorption coefficient is 4πω Im N, with ω in cm⁻¹. Where a line is strong enough for its longitudinal frequency to lie well above it compared with the damping, the real part of the permittivity along its polarisation is negative over much of the range between the two, so light of that polarisation is strongly reflected there (a reststrahlen band), with a peak reflectivity that depends on the assumed damping.

| cm⁻¹ | ε xx (real, imaginary) | ε yy (real, imaginary) | ε zz (real, imaginary) | Reflectivity along x, y, z (%) | Mean absorption (cm⁻¹) |
| --- | --- | --- | --- | --- | --- |
| 4 | 9.28, 0.01 | 9.28, 0.01 | 33.29, 0.38 | 25.6 25.6 49.6 | 0.580 |
| 8 | 9.29, 0.01 | 9.29, 0.01 | 34.60, 0.85 | 25.6 25.6 50.3 | 2.55 |
| 12 | 9.32, 0.02 | 9.32, 0.02 | 37.17, 1.58 | 25.7 25.7 51.6 | 6.82 |
| 16 | 9.35, 0.03 | 9.35, 0.03 | 41.90, 2.99 | 25.7 25.7 53.7 | 16.0 |
| 20 | 9.40, 0.03 | 9.40, 0.03 | 51.26, 6.62 | 25.8 25.8 57.2 | 39.6 |
| 24 | 9.47, 0.04 | 9.47, 0.04 | 73.60, 21.97 | 25.9 25.9 63.5 | 129 |
| 28 | 9.55, 0.06 | 9.55, 0.06 | 50.34, 147.07 | 26.1 26.1 77.0 | 852 |
| 32 | 9.66, 0.08 | 9.66, 0.08 | -39.72, 30.19 | 26.3 26.3 83.7 | 901 |
| 36 | 9.80, 0.12 | 9.80, 0.12 | -11.84, 9.04 | 26.6 26.6 73.1 | 557 |
| 40 | 10.02, 0.18 | 10.02, 0.18 | 0.49, 5.99 | 27.0 27.0 32.1 | 288 |
| 44 | 10.28, 0.60 | 10.28, 0.60 | 11.60, 8.22 | 27.6 27.6 35.9 | 245 |
| 48 | 10.02, 0.42 | 10.02, 0.42 | 6.79, 35.71 | 27.1 27.1 60.2 | 799 |
| 52 | 10.50, 0.59 | 10.50, 0.59 | -10.58, 8.81 | 28.0 28.0 70.8 | 800 |
| 56 | 10.82, 0.61 | 10.82, 0.61 | -2.63, 3.32 | 28.5 28.5 49.0 | 478 |
| 60 | 11.73, 1.08 | 11.73, 1.08 | 0.39, 2.06 | 30.2 30.2 16.3 | 312 |
| 64 | 13.38, 3.00 | 13.38, 3.00 | 3.06, 1.19 | 33.3 33.3 9.2 | 308 |
| 68 | 10.19, 8.61 | 10.19, 8.61 | 5.04, 1.03 | 35.3 35.3 15.3 | 780 |
| 72 | 5.67, 2.79 | 5.67, 2.79 | 6.92, 1.41 | 19.8 19.8 20.8 | 424 |
| 76 | 7.85, 1.69 | 7.85, 1.69 | 6.98, 4.44 | 23.2 23.2 25.4 | 447 |
| 80 | 8.40, 2.49 | 8.40, 2.49 | 5.16, 1.58 | 25.0 25.0 16.4 | 400 |
| 84 | 7.22, 2.65 | 7.22, 2.65 | 6.58, 0.69 | 22.8 22.8 19.4 | 389 |
| 88 | 6.56, 1.08 | 6.56, 1.08 | 7.55, 0.48 | 19.6 19.6 21.8 | 187 |
| 92 | 7.40, 0.45 | 7.40, 0.45 | 8.30, 0.41 | 21.4 21.4 23.5 | 91.4 |
| 96 | 7.95, 0.32 | 7.95, 0.32 | 8.96, 0.38 | 22.7 22.7 24.9 | 70.5 |
| 100 | 8.36, 0.35 | 8.36, 0.35 | 9.57, 0.38 | 23.6 23.6 26.2 | 76.3 |
| 104 | 8.48, 0.33 | 8.48, 0.33 | 10.17, 0.39 | 23.9 23.9 27.3 | 75.9 |
| 108 | 8.80, 0.24 | 8.80, 0.24 | 10.79, 0.43 | 24.6 24.6 28.5 | 65.2 |
| 112 | 9.10, 0.24 | 9.10, 0.24 | 11.46, 0.48 | 25.2 25.2 29.6 | 70.0 |
| 116 | 9.38, 0.25 | 9.38, 0.25 | 12.20, 0.57 | 25.8 25.8 30.8 | 80.1 |
| 120 | 9.71, 0.27 | 9.71, 0.27 | 13.09, 0.71 | 26.4 26.4 32.2 | 93.0 |
| 124 | 10.09, 0.32 | 10.09, 0.32 | 14.19, 0.94 | 27.2 27.2 33.8 | 118 |
| 128 | 10.55, 0.44 | 10.55, 0.44 | 15.67, 1.36 | 28.0 28.0 35.7 | 164 |
| 132 | 11.18, 0.74 | 11.18, 0.74 | 17.84, 2.25 | 29.2 29.2 38.3 | 269 |
| 136 | 11.61, 1.97 | 11.61, 1.97 | 21.36, 4.75 | 30.3 30.3 42.2 | 620 |
| 140 | 10.17, 1.66 | 10.17, 1.66 | 24.58, 15.11 | 27.7 27.7 48.6 | 1161 |
| 144 | 11.01, 0.90 | 11.01, 0.90 | 5.51, 17.64 | 28.9 28.9 47.5 | 1699 |
| 148 | 12.01, 0.87 | 12.01, 0.87 | 8.70, 6.97 | 30.6 30.6 31.7 | 841 |
| 152 | 13.15, 1.10 | 13.15, 1.10 | 15.23, 6.80 | 32.3 32.3 37.8 | 735 |
| 156 | 14.64, 1.70 | 14.64, 1.70 | 22.03, 15.14 | 34.5 34.5 47.5 | 1291 |
| 160 | 16.17, 3.33 | 16.17, 3.33 | 4.35, 32.03 | 36.8 36.8 59.1 | 3059 |
| 164 | 17.67, 4.29 | 17.67, 4.29 | -2.87, 13.41 | 38.7 38.7 51.9 | 2675 |
| 168 | 21.81, 8.46 | 21.81, 8.46 | 3.62, 13.27 | 43.9 43.9 42.9 | 2836 |
| 172 | 21.55, 19.71 | 21.55, 19.71 | -5.61, 14.37 | 50.0 50.0 57.5 | 5156 |
| 176 | 6.19, 23.23 | 6.19, 23.23 | -3.88, 5.62 | 52.6 52.6 52.7 | 6111 |
| 180 | 1.38, 23.89 | 1.38, 23.89 | 0.24, 3.76 | 55.6 55.6 25.5 | 6065 |
| 184 | -8.55, 11.83 | -8.55, 11.83 | 3.53, 5.32 | 63.5 63.5 24.8 | 6166 |
| 188 | -4.14, 4.67 | -4.14, 4.67 | 0.16, 10.08 | 55.9 55.9 42.0 | 5343 |
| 192 | -0.74, 2.57 | -0.74, 2.57 | -3.02, 4.42 | 30.2 30.2 49.2 | 3745 |
| 196 | 1.58, 1.80 | 1.58, 1.80 | -0.97, 1.93 | 9.2 9.2 34.4 | 2074 |
| 200 | 3.40, 1.54 | 3.40, 1.54 | 0.57, 1.15 | 11.2 11.2 8.5 | 1183 |
| 204 | 5.08, 1.63 | 5.08, 1.63 | 1.67, 0.82 | 16.2 16.2 3.7 | 876 |
| 208 | 6.91, 2.24 | 6.91, 2.24 | 2.52, 0.67 | 21.6 21.6 6.0 | 915 |
| 212 | 9.01, 4.09 | 9.01, 4.09 | 3.26, 0.62 | 27.8 27.8 8.7 | 1331 |
| 216 | 10.64, 9.43 | 10.64, 9.43 | 3.96, 0.66 | 36.7 36.7 11.3 | 2568 |
| 220 | 0.26, 15.26 | 0.26, 15.26 | 4.72, 0.87 | 49.0 49.0 14.1 | 5231 |
| 224 | -3.63, 6.15 | -3.63, 6.15 | 5.62, 1.56 | 50.9 50.9 17.6 | 4663 |
| 228 | -1.27, 2.69 | -1.27, 2.69 | 5.82, 3.84 | 36.6 36.6 22.4 | 3508 |
| 232 | 0.54, 1.59 | 0.54, 1.59 | 2.09, 4.11 | 12.0 12.0 21.0 | 2558 |
| 236 | 1.86, 1.20 | 1.86, 1.20 | 1.97, 1.60 | 5.9 5.9 8.2 | 1355 |
| 240 | 2.97, 1.14 | 2.97, 1.14 | 2.75, 0.77 | 8.8 8.8 7.0 | 886 |
| 244 | 4.09, 1.46 | 4.09, 1.46 | 3.31, 0.46 | 13.1 13.1 8.7 | 856 |
| 248 | 5.30, 2.66 | 5.30, 2.66 | 3.71, 0.32 | 18.8 18.8 10.1 | 1254 |
| 252 | 4.67, 6.10 | 4.67, 6.10 | 4.01, 0.24 | 27.2 27.2 11.2 | 2656 |
| 256 | -0.21, 5.06 | -0.21, 5.06 | 4.26, 0.19 | 32.1 32.1 12.1 | 3532 |
| 260 | 0.01, 2.05 | 0.01, 2.05 | 4.46, 0.16 | 20.0 20.0 12.8 | 2241 |
| 264 | 0.97, 1.03 | 0.97, 1.03 | 4.64, 0.14 | 5.0 5.0 13.4 | 1074 |
| 268 | 1.66, 0.63 | 1.66, 0.63 | 4.79, 0.12 | 2.8 2.8 13.9 | 566 |
| 272 | 2.15, 0.43 | 2.15, 0.43 | 4.92, 0.10 | 4.0 4.0 14.3 | 360 |
| 276 | 2.52, 0.32 | 2.52, 0.32 | 5.04, 0.09 | 5.3 5.3 14.7 | 257 |
| 280 | 2.81, 0.25 | 2.81, 0.25 | 5.15, 0.08 | 6.5 6.5 15.1 | 198 |
| 284 | 3.04, 0.21 | 3.04, 0.21 | 5.25, 0.08 | 7.4 7.4 15.4 | 160 |
| 288 | 3.24, 0.17 | 3.24, 0.17 | 5.34, 0.07 | 8.2 8.2 15.7 | 133 |
| 292 | 3.41, 0.15 | 3.41, 0.15 | 5.42, 0.06 | 8.9 8.9 15.9 | 114 |
| 296 | 3.55, 0.13 | 3.55, 0.13 | 5.50, 0.06 | 9.4 9.4 16.2 | 99.4 |
| 300 | 3.68, 0.11 | 3.68, 0.11 | 5.57, 0.05 | 9.9 9.9 16.4 | 87.9 |
| 304 | 3.80, 0.10 | 3.80, 0.10 | 5.64, 0.05 | 10.4 10.4 16.6 | 78.6 |

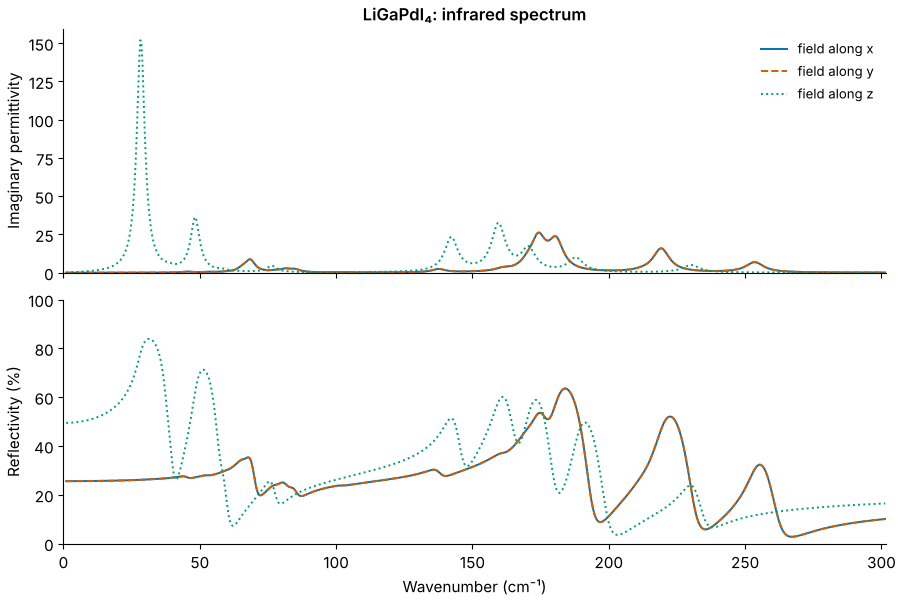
The imaginary permittivity (top) and the reflectivity at normal incidence (bottom) of polymorph S1 of LiGaPdI4, for light polarised along each Cartesian axis. Each line has an assumed width of 3 cm⁻¹ plus 2% of its frequency.

Without damping, the widest bands of negative permittivity are 181–193 cm⁻¹ along x and y; 29–40 cm⁻¹ along z.

## Error bars

The whole strength is 1279 ± 14 km/mol per formula unit. Worked out again, it changes by 13.3 with the Born charges raised by the program's estimate of their error.

The error bars are numerical, and rounded up. They leave out the functional's own error, which is usually the larger, and all effects of temperature.

## Limits

Widths are assumed. Overtones, combinations, free carriers and the shifts that a powder's grains cause are left out.
